# The electronic properties of each polymorph of Sr6Ti3Ge2RuO18

The nominal charges in Sr6Ti3Ge2RuO18 are Sr +2, Ti +4, Ge +4, Ru +4 and O -2. A search with a learned interatomic potential found its low states, of which a few were chosen to stand for the rest. The states were relaxed in DFT (VASP 6.6.1, r²SCAN+rVV10, PAW, a cutoff of 600 eV, no spin-orbit coupling and no U), keeping their symmetry. They were picked by the potential's energies, as the lowest states of the close polymorphs and of some unlike ones, with samples of the orderings, so some low states are left out. The relaxations used a coarser k-mesh than the final energies and bands. Spins started parallel, so other magnetic orders weren't tried here. A structure is given by its space group, its conventional cell in Å and degrees, and one atom of each site, with its Wyckoff position and fractional coordinates. Wave vectors and meshes refer to the primitive cell that was calculated, which isn't always the one printed. An atom's neighbours are those within 1.2 times the distance of its nearest, with each distance scaled by the two atoms' covalent radii, and any within the sum of those radii.

The states, with their space group (at a looser tolerance than in the listed structures), their energy in meV per atom above the lowest in DFT and in the learned potential, their volume in Å³/atom, and their r²SCAN+rVV10 gap in eV:
F1-2 (one ordering of polymorph F1), Cc: 0.0, +0.3, 11.56, 0.44, spin-polarised
F1-1 (one ordering of polymorph F1), P1: +0.1, 0.0, 11.56, 0.30, spin-polarised
S12 (one ordering of polymorph F1), Cm: +0.1, +0.5, 11.56, 0.24, spin-polarised
F1-3 (one ordering of polymorph F1), P-1: +0.6, +0.6, 11.57, 0.43, spin-polarised
S19 (an ordering of polymorph F1), Cm: +1.4, +1.2, 11.58, 0.25, spin-polarised
S8 (one ordering of polymorph F1), C2/m: +1.6, +0.1, 11.55, metal, spin-polarised
S110 (an ordering of polymorph F1), Cm: +4.3, +5.7, 11.57, 0.17, spin-polarised
F1-15 (an ordering of polymorph F1), P1: +6.4, +8.0, 11.57, 0.39, spin-polarised
F1-6 (an ordering of polymorph F1), P1: +7.8, +7.3, 11.58, 0.26, spin-polarised
S259 (an ordering of polymorph F1), P-1: +8.3, +7.7, 11.57, 0.16, spin-polarised
S545 (an ordering of polymorph F1), Cm: +11.0, +10.3, 11.58, 0.24, spin-polarised
F1-SQS (a special quasirandom structure of polymorph F1), P1: +11.9, +13.7, 11.58, 0.46, spin-polarised
F1-156 (an ordering of polymorph F1), P1: +13.3, +13.5, 11.59, 0.44, spin-polarised
S1335 (an ordered state), P1: +57.5, +53.7, 12.22, 0.71, spin-polarised

The polymorphs in DFT, with the static energy of the lowest state calculated for each, in meV per atom above the lowest of all and then against the competing mixture:
F1: 0.0, -5.8
S1335: +57.5, +51.7
Of the potential's leading polymorphs, S1344, S1343, S1341 and S1345 have no DFT result.
In static DFT Sr6Ti3Ge2RuO18 lies 5.8 meV/atom below SrGeO3, SrTiO3 and Sr2TiRuO6, which are DFT's lowest mixture of the solids that the potential put in a mixture at any temperature. With the potential's free energies shifted by DFT, the lowest polymorph with DFT and its free energy above the products in meV per atom are F1 at -4.0 at 100 K, F1 at -1.5 at 300 K, F1 at +0.5 at 450 K, F1 at +2.5 at 600 K and F1 at +5.8 at 900 K. On that basis, at 100, 300, 450 and 600 K Sr6Ti3Ge2RuO18 is within 5 meV/atom of Sr3Ti2RuO9, SrGeO3 and SrTiO3, which is taken as too close to call; at 900 K it is unstable, and would split into Sr3Ti2RuO9, SrGeO3 and SrTiO3.

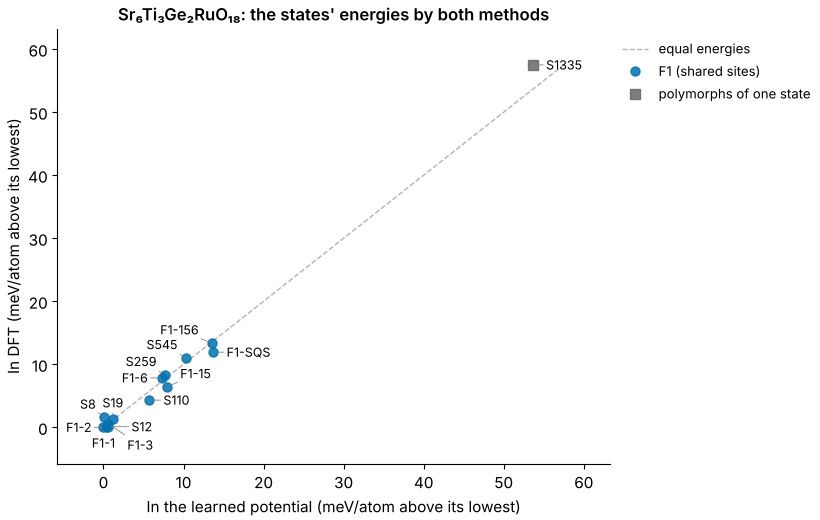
The static energies of the 14 states relaxed in r²SCAN+rVV10 against the learned potential's, by polymorph. DFT puts F1-2 lowest, and the potential's lowest of these, F1-1, 0.1 meV/atom above it. After a common shift the two differ by 1.4 meV/atom, as a root mean square.

## Each polymorph's properties

Each polymorph has its own properties, averaged over its own orderings and no others. An ordering's share is the potential's, for all the orderings that it stands for, times the Boltzmann factor of what DFT changes in the energy of its cell. Where one ordering's DFT energy is rough, its polymorph keeps the potential's shares, and DFT moves no weight. An error of 1 meV per atom in a large cell is several kT, so DFT's shares can fall on one ordering by chance, and the average under the potential's own shares follows in brackets. The spread is that over the orderings. The polymorphs' properties are for static structures, with no thermal expansion and no shift of the gap by vibrations.

Polymorph F1 at 100 K: F1-2 55%, F1-1 44%. That is 2.0 effective orderings, and DFT moved 46% of the weight.
volume: 11.56 Å³/atom, spread 0.00 (11.56)
r²SCAN+rVV10 gap: 0.381 eV, spread 0.068 (0.318)
r²SCAN+rVV10 direct gap: 0.438 eV, spread 0.067 (0.376)
net moment: 0.067 μB/atom
mean inverse hole mass: -0.07 per electron mass, spread 0.06 (-0.03) (negative, so the band's curvature isn't resolved)
mean inverse electron mass: 0.71 per electron mass, spread 0.00 (0.71)

Polymorph F1 at 200 K: F1-2 51%, F1-1 45%, F1-3 3.9%. That is 2.1 effective orderings, and DFT moved 27% of the weight.
volume: 11.56 Å³/atom, spread 0.00 (11.56)
r²SCAN+rVV10 gap: 0.379 eV, spread 0.068 (0.342)
r²SCAN+rVV10 direct gap: 0.436 eV, spread 0.067 (0.400)
net moment: 0.067 μB/atom
mean inverse hole mass: -0.09 per electron mass, spread 0.11 (-0.07) (negative, so the band's curvature isn't resolved)
mean inverse electron mass: 0.71 per electron mass, spread 0.01 (0.71)

Polymorph F1 at 300 K: F1-2 48%, F1-1 45%, F1-3 6.9%. That is 2.3 effective orderings, and DFT moved 19% of the weight.
volume: 11.56 Å³/atom, spread 0.00 (11.56)
r²SCAN+rVV10 gap: 0.379 eV, spread 0.068 (0.355)
r²SCAN+rVV10 direct gap: 0.437 eV, spread 0.068 (0.413)
net moment: 0.067 μB/atom
mean inverse hole mass: -0.10 per electron mass, spread 0.14 (-0.09) (negative, so the band's curvature isn't resolved)
mean inverse electron mass: 0.71 per electron mass, spread 0.01 (0.71)

Polymorph F1 at 450 K: F1-2 46%, F1-1 44%, F1-3 10%. That is 2.4 effective orderings, and DFT moved 12% of the weight.
volume: 11.56 Å³/atom, spread 0.00 (11.56)
r²SCAN+rVV10 gap: 0.380 eV, spread 0.067 (0.364)
r²SCAN+rVV10 direct gap: 0.438 eV, spread 0.068 (0.423)
net moment: 0.067 μB/atom
mean inverse hole mass: -0.12 per electron mass, spread 0.16 (-0.11) (negative, so the band's curvature isn't resolved)
mean inverse electron mass: 0.71 per electron mass, spread 0.01 (0.71)

Polymorph F1 at 600 K: F1-2 44%, F1-1 43%, F1-3 12%. That is 2.5 effective orderings, and DFT moved 10% of the weight.
volume: 11.56 Å³/atom, spread 0.00 (11.56)
r²SCAN+rVV10 gap: 0.381 eV, spread 0.067 (0.369)
r²SCAN+rVV10 direct gap: 0.440 eV, spread 0.068 (0.428)
net moment: 0.067 μB/atom
mean inverse hole mass: -0.12 per electron mass, spread 0.18 (-0.12) (negative, so the band's curvature isn't resolved)
mean inverse electron mass: 0.71 per electron mass, spread 0.01 (0.71)

Polymorph F1 at 750 K: F1-2 42%, F1-1 40%, F1-3 13%, F1-15 4.3%. That is 2.8 effective orderings, and DFT moved 9.3% of the weight.
volume: 11.56 Å³/atom, spread 0.00 (11.56)
r²SCAN+rVV10 gap: 0.381 eV, spread 0.066 (0.371)
r²SCAN+rVV10 direct gap: 0.441 eV, spread 0.068 (0.430)
net moment: 0.067 μB/atom
mean inverse hole mass: -0.11 per electron mass, spread 0.20 (-0.12) (negative, so the band's curvature isn't resolved)
mean inverse electron mass: 0.71 per electron mass, spread 0.02 (0.71)

Polymorph F1 at 900 K: F1-2 37%, F1-1 36%, F1-3 12%, F1-15 11%, F1-6 1.9%. That is 3.4 effective orderings, and DFT moved 10% of the weight.
volume: 11.56 Å³/atom, spread 0.00 (11.56)
r²SCAN+rVV10 gap: 0.380 eV, spread 0.066 (0.370)
r²SCAN+rVV10 direct gap: 0.442 eV, spread 0.069 (0.430)
net moment: 0.067 μB/atom
mean inverse hole mass: -0.08 per electron mass, spread 0.22 (-0.11) (negative, so the band's curvature isn't resolved)
mean inverse electron mass: 0.71 per electron mass, spread 0.03 (0.70)

Polymorph F1 at 1050 K: F1-2 30%, F1-1 30%, F1-15 19%, F1-3 11%, F1-156 4.9%. That is 4.3 effective orderings, and DFT moved 12% of the weight.
volume: 11.57 Å³/atom, spread 0.01 (11.57)
r²SCAN+rVV10 gap: 0.380 eV, spread 0.065 (0.369)
r²SCAN+rVV10 direct gap: 0.443 eV, spread 0.070 (0.429)
net moment: 0.067 μB/atom
mean inverse hole mass: -0.04 per electron mass, spread 0.24 (-0.07) (negative, so the band's curvature isn't resolved)
mean inverse electron mass: 0.70 per electron mass, spread 0.05 (0.69)

Polymorph F1 at 1200 K: F1-15 26%, F1-2 24%, F1-1 23%, F1-156 11%, F1-3 8.6%. That is 5.0 effective orderings, and DFT moved 14% of the weight.
volume: 11.57 Å³/atom, spread 0.01 (11.57)
r²SCAN+rVV10 gap: 0.380 eV, spread 0.066 (0.369)
r²SCAN+rVV10 direct gap: 0.445 eV, spread 0.072 (0.429)
net moment: 0.067 μB/atom
mean inverse hole mass: 0.02 per electron mass, spread 0.24 (-0.03)
mean inverse electron mass: 0.69 per electron mass, spread 0.06 (0.68)

Polymorph F1 at 1500 K: F1-15 32%, F1-156 27%, F1-2 13%, F1-1 13%, F1-6 7.4%. That is 4.6 effective orderings, and DFT moved 13% of the weight.
volume: 11.57 Å³/atom, spread 0.01 (11.57)
r²SCAN+rVV10 gap: 0.385 eV, spread 0.066 (0.375)
r²SCAN+rVV10 direct gap: 0.450 eV, spread 0.074 (0.435)
net moment: 0.067 μB/atom
mean inverse hole mass: 0.09 per electron mass, spread 0.21 (0.06)
mean inverse electron mass: 0.66 per electron mass, spread 0.08 (0.65)

Polymorph F1 at 1800 K: F1-156 41%, F1-15 30%, F1-6 7.5%, F1-2 7.1%, F1-1 7.0%. That is 3.6 effective orderings, and DFT moved 11% of the weight.
volume: 11.58 Å³/atom, spread 0.01 (11.58)
r²SCAN+rVV10 gap: 0.391 eV, spread 0.066 (0.384)
r²SCAN+rVV10 direct gap: 0.456 eV, spread 0.073 (0.444)
net moment: 0.067 μB/atom
mean inverse hole mass: 0.12 per electron mass, spread 0.17 (0.10)
mean inverse electron mass: 0.64 per electron mass, spread 0.09 (0.62)

Polymorph S1335, which is taken as one ordered structure:
volume: 12.22 Å³/atom
r²SCAN+rVV10 gap: 0.713 eV
r²SCAN+rVV10 direct gap: 0.718 eV
net moment: 0.067 μB/atom
mean inverse hole mass: 0.08 per electron mass
mean inverse electron mass: 0.11 per electron mass

The average r²SCAN+rVV10 gap of polymorph F1 at 300 K, as each ordering's share times its value:
F1-2: 0.4828 × 0.441 = 0.2131
F1-1: 0.4479 × 0.304 = 0.1362
F1-3: 0.0693 × 0.431 = 0.0298
The sum is 0.3791 over shares of 1.0000, which gives 0.379 eV.

The average r²SCAN+rVV10 gap of polymorph F1 at 900 K, as each ordering's share times its value:
F1-2: 0.3695 × 0.441 = 0.1631
F1-1: 0.3603 × 0.304 = 0.1096
F1-3: 0.1218 × 0.431 = 0.0525
F1-15: 0.1104 × 0.392 = 0.0432
F1-6: 0.0190 × 0.260 = 0.0049
F1-156: 0.0142 × 0.436 = 0.0062
S259: 0.0037 × 0.164 = 0.0006
S545: 0.0010 × 0.244 = 0.0003
The sum is 0.3803 over shares of 0.9999, which gives 0.380 eV.

The mean density of states of polymorph F1 at 300 K, per eV and atom, every 0.2 eV from -8 eV, with each ordering's valence top or Fermi level at 0:
0.00 0.00 0.00 0.01 0.12 0.22 0.26 0.47 0.67 0.58 0.67 0.64 0.26 0.17 0.41 0.56 0.57 0.72 0.74 0.78 0.72 0.75 0.72 0.66 0.59 0.65 0.82 1.02 1.05 0.88 0.63 0.44 0.37 0.20 0.08 0.20 0.06 0.11 0.06 0.04 0.12 0.01 0.04 0.16 0.11 0.01 0.00 0.00 0.00 0.00 0.08 0.76 1.19 0.99 0.38 0.15 0.11 0.10 0.12 0.12 0.09 0.08 0.10 0.07 0.18 0.27 0.31 0.20 0.18 0.24 0.32

The mean density of states of polymorph F1 at 900 K, per eV and atom, every 0.2 eV from -8 eV, with each ordering's valence top or Fermi level at 0:
0.00 0.00 0.01 0.02 0.12 0.22 0.27 0.47 0.64 0.57 0.65 0.61 0.28 0.21 0.41 0.57 0.58 0.72 0.75 0.78 0.71 0.74 0.72 0.65 0.59 0.65 0.82 1.03 1.04 0.87 0.63 0.43 0.37 0.19 0.09 0.19 0.06 0.10 0.07 0.04 0.12 0.01 0.04 0.15 0.12 0.02 0.00 0.00 0.01 0.05 0.12 0.74 1.14 0.93 0.37 0.18 0.11 0.10 0.12 0.12 0.10 0.09 0.10 0.08 0.18 0.27 0.30 0.19 0.18 0.24 0.32

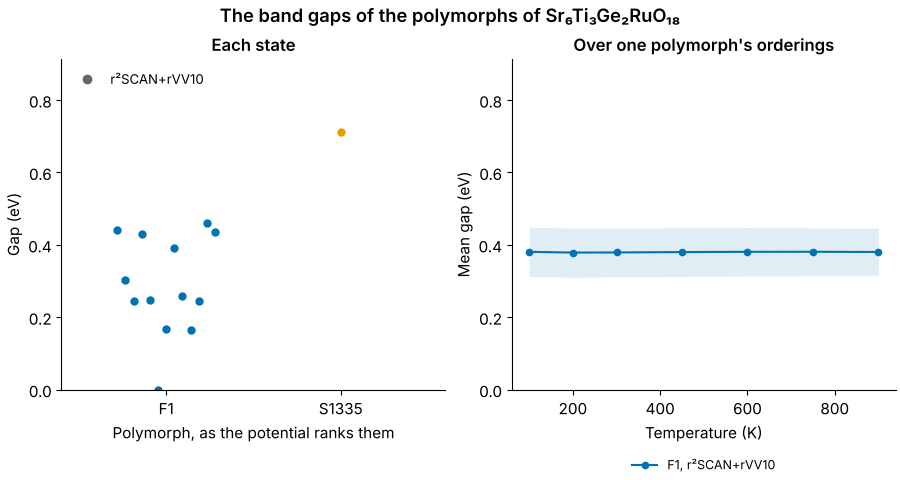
Left, the gaps of each polymorph's states that have DFT (a metal counts as 0); in r²SCAN+rVV10 F1 has 0.00 to 0.46 eV, counting the cell that began quasirandom. Right, each polymorph with shared sites averaged over its own static orderings alone, with their spread shaded. In r²SCAN+rVV10 F1 has 0.38 eV at 300 K and 0.38 at 900 K.

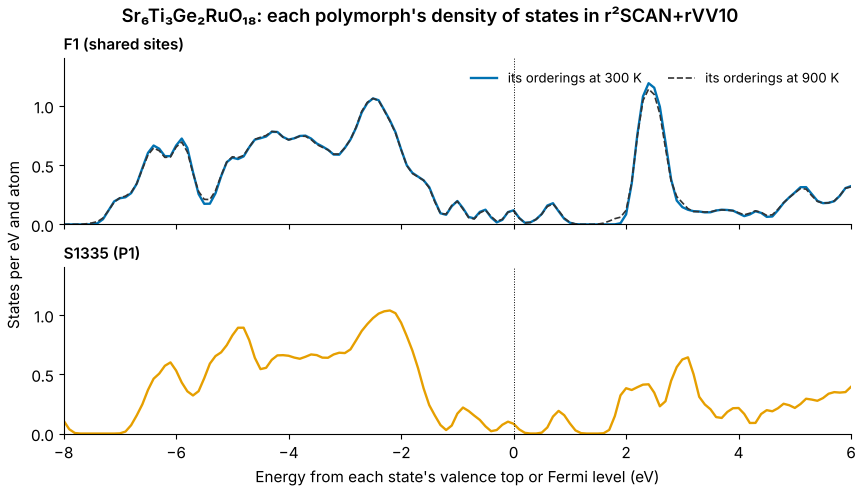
The density of states of F1 and S1335. F1 is averaged over its own static orderings, as weighted at 300 and 900 K. Each state's valence top or Fermi level is put at 0, and each is smeared by 0.1 eV.
